# Absorption with the atoms in motion: CsZnCuF4, polymorph S1

The nominal charges in CsZnCuF4 are Cs +1, Zn +2, Cu +1 and F -1.

## Absorption with the atoms in motion, of CsZnCuF4 in polymorph S1

Structure: S1 (P-1), 28 atoms

Displacing a supercell's atoms lets light drive transitions that the static crystal forbids, by momentum or by symmetry, and it shifts and smears the allowed ones. So the independent-particle spectrum of the main supercell of 112 atoms, from the calculation of the gap against temperature, is compared at rest and as displaced for 300 K. Each is VASP's, in r²SCAN+rVV10 at the held density, on a 3×3×3 mesh of 14 distinct wave vectors, with Gaussians of 0.1 eV. It is used up to 5.77 eV, within which the empty bands cover every transition. The density comes from one wave vector and the mesh need not have the crystal's symmetry, so directions that should be alike can differ a little.

### At rest

The least gap on the mesh is 1.7737 eV. VASP printed these diagonal components:

```
  frequency dependent IMAGINARY DIELECTRIC FUNCTION (independent particle, no local field effects) density-density
     E(ev)      X         Y         Z
    1.000000    0.000000    0.000000    0.000000
    1.100000    0.000000    0.000000    0.000000
    1.200000    0.000000    0.000000    0.000000
    1.300000    0.000000    0.000000    0.000000
    1.400000    0.000000    0.000000    0.000000
    1.500000    0.000000    0.000000    0.000000
    1.600000    0.000000    0.000000    0.000001
    1.700000    0.000078    0.000020    0.000204
    1.800000    0.001771    0.000580    0.004770
    1.900000    0.006752    0.004285    0.021681
    2.000000    0.007587    0.015893    0.036057
    2.100000    0.004778    0.018844    0.039868
    2.200000    0.004279    0.027795    0.069129
    2.300000    0.014179    0.082255    0.208354
    2.400000    0.032812    0.123140    0.324555
    2.500000    0.041766    0.179218    0.398318
    2.600000    0.083134    0.337773    0.694078
    2.700000    0.083201    0.651395    1.501956
    2.800000    0.058706    1.200960    3.155292
    2.900000    0.238861    0.768558    2.314917
    3.000000    0.504401    0.205020    0.568286
    3.100000    0.736780    0.191278    0.439775
    3.200000    1.058780    0.249601    0.707137
    3.300000    0.790660    0.141911    0.430561
    3.400000    0.865155    0.214557    0.507719
    3.500000    1.559840    0.349871    0.774970
    3.600000    1.285152    0.239138    0.495136
    3.700000    1.344740    0.118785    0.146568
    3.800000    3.195464    0.146441    0.204061
    3.900000    3.923816    0.280964    0.503887
    4.000000    3.111129    0.372864    0.602087
    4.100000    2.902329    0.530966    0.636199
    4.200000    3.070433    0.590774    0.826494
    4.300000    2.900215    0.522958    0.922289
    4.400000    2.407830    0.555568    1.099266
    4.500000    1.659365    0.661533    1.218569
    4.600000    1.086331    0.865506    1.570649
    4.700000    0.797476    0.946487    1.873239
    4.800000    1.011855    0.726887    1.336249
    4.900000    1.365083    0.681064    1.190682
    5.000000    1.476796    0.674344    1.296207
    5.100000    1.413960    0.747963    1.622357
    5.200000    1.292301    0.834705    2.079615
    5.300000    1.148176    0.876753    2.115597
    5.400000    0.986985    0.669716    1.296883
    5.500000    0.785986    0.586034    0.989196
    5.600000    0.607424    0.597352    1.083435
    5.700000    0.729405    0.558970    0.934336
```

### At 300 K, pattern 1, forward

The least gap on the mesh is 1.4268 eV. VASP printed these diagonal components:

```
  frequency dependent IMAGINARY DIELECTRIC FUNCTION (independent particle, no local field effects) density-density
     E(ev)      X         Y         Z
    1.000000    0.000000    0.000000    0.000000
    1.100000    0.000000    0.000000    0.000000
    1.200000    0.000001    0.000000    0.000002
    1.300000    0.000080    0.000015    0.000168
    1.400000    0.001701    0.000286    0.002780
    1.500000    0.007063    0.001432    0.010566
    1.600000    0.008570    0.002969    0.014120
    1.700000    0.010108    0.010119    0.028725
    1.800000    0.017466    0.026806    0.056835
    1.900000    0.020946    0.051014    0.106039
    2.000000    0.049257    0.090843    0.208599
    2.100000    0.103596    0.082292    0.204449
    2.200000    0.108285    0.086979    0.226135
    2.300000    0.103350    0.103044    0.284130
    2.400000    0.142272    0.131696    0.326987
    2.500000    0.155647    0.197844    0.432567
    2.600000    0.184535    0.341805    0.745845
    2.700000    0.297256    0.547367    1.324232
    2.800000    0.435365    0.639650    1.633987
    2.900000    0.663200    0.538887    1.386416
    3.000000    0.725108    0.400325    1.034729
    3.100000    0.628888    0.345861    0.889157
    3.200000    0.640650    0.269224    0.716377
    3.300000    0.838673    0.252008    0.669376
    3.400000    0.780182    0.180431    0.390731
    3.500000    0.928426    0.184477    0.365117
    3.600000    1.484075    0.237472    0.458808
    3.700000    1.600444    0.246102    0.453580
    3.800000    1.970032    0.249356    0.445979
    3.900000    2.933692    0.289704    0.496302
    4.000000    3.186147    0.353835    0.608093
    4.100000    2.714990    0.405288    0.630051
    4.200000    2.396294    0.449641    0.664684
    4.300000    2.077717    0.483747    0.727926
    4.400000    1.824010    0.580996    0.991842
    4.500000    1.568760    0.693159    1.360218
    4.600000    1.393286    0.722734    1.491460
    4.700000    1.232807    0.814916    1.622505
    4.800000    1.102199    0.898738    1.719670
    4.900000    1.196431    0.783151    1.489651
    5.000000    1.495381    0.660611    1.292606
    5.100000    1.594244    0.683736    1.349559
    5.200000    1.334064    0.756581    1.511513
    5.300000    1.147231    0.766938    1.503530
    5.400000    1.121025    0.724488    1.397298
    5.500000    1.099858    0.693661    1.291220
    5.600000    1.041966    0.674536    1.232428
    5.700000    0.984369    0.670735    1.075970
```

### At 300 K, pattern 1, reversed

The least gap on the mesh is 1.2947 eV. VASP printed these diagonal components:

```
  frequency dependent IMAGINARY DIELECTRIC FUNCTION (independent particle, no local field effects) density-density
     E(ev)      X         Y         Z
    1.000000    0.000000    0.000000    0.000000
    1.100000    0.000004    0.000002    0.000009
    1.200000    0.000306    0.000067    0.000703
    1.300000    0.004051    0.000757    0.009691
    1.400000    0.011039    0.002674    0.027534
    1.500000    0.011032    0.005357    0.024246
    1.600000    0.015333    0.012177    0.020597
    1.700000    0.014661    0.014693    0.022230
    1.800000    0.022374    0.022271    0.048264
    1.900000    0.031834    0.027710    0.077653
    2.000000    0.044495    0.044055    0.125377
    2.100000    0.054962    0.085684    0.206738
    2.200000    0.062076    0.196284    0.480768
    2.300000    0.069320    0.342355    0.811983
    2.400000    0.085201    0.519013    1.303144
    2.500000    0.114721    0.561522    1.526332
    2.600000    0.183645    0.450380    1.268956
    2.700000    0.310022    0.369660    0.929757
    2.800000    0.448999    0.373636    0.899569
    2.900000    0.567377    0.395498    0.943849
    3.000000    0.686623    0.388724    0.921432
    3.100000    0.776426    0.357693    0.837622
    3.200000    0.811668    0.260826    0.592514
    3.300000    0.979303    0.238539    0.502646
    3.400000    1.179468    0.244478    0.503477
    3.500000    1.175764    0.229142    0.422695
    3.600000    1.234031    0.254427    0.456002
    3.700000    1.800014    0.274694    0.494446
    3.800000    2.746800    0.302797    0.504453
    3.900000    3.210069    0.350704    0.551885
    4.000000    3.169541    0.388032    0.655839
    4.100000    3.018776    0.456630    0.790698
    4.200000    2.650195    0.539762    0.883041
    4.300000    1.960020    0.537440    0.972987
    4.400000    1.427939    0.625332    1.206903
    4.500000    1.237532    0.718328    1.371359
    4.600000    1.107163    0.736092    1.334509
    4.700000    1.008332    0.752504    1.317969
    4.800000    1.025994    0.827497    1.479294
    4.900000    1.203216    0.819160    1.555575
    5.000000    1.396813    0.800506    1.482482
    5.100000    1.421760    0.809402    1.499436
    5.200000    1.274739    0.790288    1.404467
    5.300000    1.010845    0.748977    1.320957
    5.400000    0.914012    0.698598    1.197611
    5.500000    0.985939    0.644285    1.004673
    5.600000    0.939322    0.626679    0.919959
    5.700000    0.842604    0.638124    0.847835
```

### At 300 K, pattern 2, forward

The least gap on the mesh is 1.5683 eV. VASP printed these diagonal components:

```
  frequency dependent IMAGINARY DIELECTRIC FUNCTION (independent particle, no local field effects) density-density
     E(ev)      X         Y         Z
    1.000000    0.000000    0.000000    0.000000
    1.100000    0.000000    0.000000    0.000000
    1.200000    0.000000    0.000000    0.000000
    1.300000    0.000000    0.000000    0.000000
    1.400000    0.000005    0.000012    0.000027
    1.500000    0.000196    0.000204    0.000808
    1.600000    0.002043    0.001495    0.007827
    1.700000    0.006818    0.006045    0.022192
    1.800000    0.011572    0.015325    0.032851
    1.900000    0.016696    0.038559    0.074722
    2.000000    0.035154    0.085739    0.191298
    2.100000    0.066440    0.104415    0.257877
    2.200000    0.096399    0.122338    0.323374
    2.300000    0.160977    0.226671    0.592762
    2.400000    0.185594    0.306965    0.749976
    2.500000    0.194939    0.405487    0.880771
    2.600000    0.316193    0.705545    1.661878
    2.700000    0.466827    0.925324    2.359975
    2.800000    0.539502    0.539579    1.407965
    2.900000    0.779015    0.255660    0.618497
    3.000000    1.060799    0.228655    0.515198
    3.100000    0.755999    0.203967    0.448101
    3.200000    0.670994    0.201522    0.416366
    3.300000    0.825295    0.220799    0.439565
    3.400000    0.817301    0.265512    0.527819
    3.500000    0.957712    0.296361    0.578405
    3.600000    1.258878    0.254530    0.418430
    3.700000    1.585370    0.255176    0.353659
    3.800000    2.005971    0.299723    0.403013
    3.900000    2.119256    0.350453    0.432414
    4.000000    2.340322    0.401073    0.467003
    4.100000    2.382173    0.465305    0.585896
    4.200000    2.410194    0.511081    0.805297
    4.300000    2.578472    0.532542    0.954678
    4.400000    2.207190    0.547842    0.970599
    4.500000    1.435371    0.627051    1.144566
    4.600000    1.118475    0.746222    1.395617
    4.700000    1.140438    0.822482    1.467075
    4.800000    1.235330    0.889549    1.659337
    4.900000    1.181447    0.810883    1.472975
    5.000000    1.324288    0.747008    1.339280
    5.100000    1.421956    0.757655    1.394037
    5.200000    1.225942    0.849206    1.654036
    5.300000    1.152097    0.884050    1.609428
    5.400000    1.128923    0.809599    1.274468
    5.500000    1.001542    0.716021    1.077561
    5.600000    0.937253    0.676687    0.957646
    5.700000    0.909716    0.661175    0.837151
```

### At 300 K, pattern 2, reversed

The least gap on the mesh is 1.3810 eV. VASP printed these diagonal components:

```
  frequency dependent IMAGINARY DIELECTRIC FUNCTION (independent particle, no local field effects) density-density
     E(ev)      X         Y         Z
    1.000000    0.000000    0.000000    0.000000
    1.100000    0.000000    0.000000    0.000000
    1.200000    0.000002    0.000000    0.000004
    1.300000    0.000190    0.000016    0.000330
    1.400000    0.002619    0.000230    0.004776
    1.500000    0.008135    0.001229    0.014749
    1.600000    0.008705    0.002047    0.014986
    1.700000    0.011196    0.003625    0.014167
    1.800000    0.015058    0.009750    0.026178
    1.900000    0.013610    0.026781    0.057928
    2.000000    0.019277    0.044916    0.100263
    2.100000    0.039753    0.070605    0.184022
    2.200000    0.065826    0.133835    0.374479
    2.300000    0.105707    0.241181    0.680404
    2.400000    0.120186    0.230134    0.632524
    2.500000    0.134915    0.265331    0.695644
    2.600000    0.175032    0.511921    1.342595
    2.700000    0.281388    0.678434    1.806787
    2.800000    0.427863    0.477886    1.314128
    2.900000    0.581855    0.413948    1.120443
    3.000000    0.647166    0.376144    0.960303
    3.100000    0.755352    0.321327    0.789681
    3.200000    1.018415    0.264938    0.661708
    3.300000    0.898559    0.204857    0.494517
    3.400000    0.964861    0.177892    0.382488
    3.500000    1.189075    0.223884    0.494550
    3.600000    1.398004    0.272128    0.603926
    3.700000    1.431005    0.260264    0.510339
    3.800000    2.165599    0.281437    0.444831
    3.900000    2.943502    0.345708    0.540014
    4.000000    2.781295    0.386156    0.614654
    4.100000    2.304859    0.392186    0.618483
    4.200000    1.925206    0.449108    0.741660
    4.300000    2.106424    0.518673    0.963894
    4.400000    2.047502    0.589036    1.220549
    4.500000    1.728596    0.685254    1.450676
    4.600000    1.451715    0.713097    1.454697
    4.700000    1.155589    0.734772    1.402961
    4.800000    1.214359    0.754532    1.376009
    4.900000    1.426545    0.705674    1.391775
    5.000000    1.496017    0.678057    1.388756
    5.100000    1.485786    0.701386    1.366460
    5.200000    1.231557    0.697552    1.305864
    5.300000    1.021670    0.698622    1.312880
    5.400000    0.968508    0.702910    1.367380
    5.500000    0.944463    0.657935    1.173669
    5.600000    0.888068    0.635049    0.992836
    5.700000    0.865424    0.667344    1.000820
```

### The onset and the weight

VASP's data file has the same curves more finely. Averaged over the three directions, over steps of 0.02 eV, and over each pair of arrangements, they are:

```
E (eV), at rest, pattern 1, pattern 2
1.18 0.0000 0.0001 0.0000
1.20 0.0000 0.0002 0.0000
1.22 0.0000 0.0004 0.0000
1.24 0.0000 0.0006 0.0000
1.26 0.0000 0.0011 0.0000
1.28 0.0000 0.0017 0.0000
1.30 0.0000 0.0025 0.0001
1.32 0.0000 0.0034 0.0002
1.34 0.0000 0.0045 0.0003
1.36 0.0000 0.0056 0.0005
1.38 0.0000 0.0067 0.0009
1.40 0.0000 0.0077 0.0013
1.42 0.0000 0.0084 0.0018
1.44 0.0000 0.0090 0.0024
1.46 0.0000 0.0094 0.0030
1.48 0.0000 0.0097 0.0036
1.50 0.0000 0.0100 0.0042
1.52 0.0000 0.0103 0.0047
1.54 0.0000 0.0107 0.0051
1.56 0.0000 0.0112 0.0055
1.58 0.0000 0.0117 0.0058
1.60 0.0000 0.0123 0.0062
1.62 0.0000 0.0129 0.0067
1.64 0.0000 0.0135 0.0073
1.66 0.0000 0.0143 0.0082
1.68 0.0000 0.0153 0.0094
1.70 0.0001 0.0168 0.0107
1.72 0.0002 0.0189 0.0121
1.74 0.0004 0.0216 0.0137
1.76 0.0008 0.0249 0.0152
1.78 0.0015 0.0285 0.0168
1.80 0.0024 0.0323 0.0185
1.82 0.0036 0.0361 0.0206
1.84 0.0052 0.0397 0.0234
1.86 0.0070 0.0434 0.0271
1.88 0.0089 0.0475 0.0320
1.90 0.0109 0.0526 0.0381
1.92 0.0128 0.0590 0.0453
1.94 0.0147 0.0668 0.0534
1.96 0.0165 0.0757 0.0619
1.98 0.0182 0.0849 0.0707
2.00 0.0199 0.0937 0.0794
2.02 0.0212 0.1013 0.0880
2.04 0.0220 0.1074 0.0963
2.06 0.0223 0.1123 0.1043
2.08 0.0219 0.1171 0.1123
2.10 0.0212 0.1231 0.1206
2.12 0.0206 0.1315 0.1294
2.14 0.0209 0.1430 0.1394
2.16 0.0228 0.1578 0.1515
2.18 0.0270 0.1750 0.1668
2.20 0.0339 0.1934 0.1863
2.22 0.0436 0.2120 0.2107
2.24 0.0558 0.2301 0.2397
2.26 0.0700 0.2478 0.2718
2.28 0.0856 0.2660 0.3045
2.30 0.1016 0.2859 0.3342
2.32 0.1170 0.3083 0.3577
2.34 0.1311 0.3338 0.3725
2.36 0.1430 0.3616 0.3781
2.38 0.1526 0.3903 0.3764
2.40 0.1601 0.4179 0.3710
2.42 0.1661 0.4424 0.3663
2.44 0.1721 0.4627 0.3670
2.46 0.1796 0.4783 0.3766
2.48 0.1906 0.4897 0.3973
2.50 0.2068 0.4980 0.4303
2.52 0.2294 0.5042 0.4763
2.54 0.2583 0.5095 0.5355
2.56 0.2926 0.5148 0.6080
2.58 0.3307 0.5210 0.6926
2.60 0.3719 0.5294 0.7857
2.62 0.4171 0.5412 0.8806
2.64 0.4705 0.5573 0.9679
2.66 0.5387 0.5780 1.0367
2.68 0.6292 0.6026 1.0773
2.70 0.7473 0.6297 1.0843
2.72 0.8923 0.6573 1.0581
2.74 1.0555 0.6834 1.0046
2.76 1.2203 0.7061 0.9340
2.78 1.3650 0.7245 0.8575
2.80 1.4679 0.7383 0.7852
2.82 1.5122 0.7475 0.7243
2.84 1.4905 0.7528 0.6786
2.86 1.4060 0.7547 0.6487
2.88 1.2717 0.7534 0.6331
2.90 1.1069 0.7490 0.6287
2.92 0.9324 0.7414 0.6311
2.94 0.7667 0.7309 0.6360
2.96 0.6232 0.7183 0.6394
2.98 0.5093 0.7052 0.6382
3.00 0.4279 0.6929 0.6310
3.02 0.3788 0.6823 0.6180
3.04 0.3602 0.6731 0.6006
3.06 0.3698 0.6641 0.5810
3.08 0.4038 0.6532 0.5621
3.10 0.4566 0.6390 0.5461
3.12 0.5199 0.6211 0.5349
3.14 0.5830 0.6005 0.5295
3.16 0.6349 0.5796 0.5296
3.18 0.6657 0.5615 0.5336
3.20 0.6701 0.5490 0.5389
3.22 0.6483 0.5442 0.5424
3.24 0.6058 0.5473 0.5418
3.26 0.5524 0.5566 0.5361
3.28 0.4990 0.5687 0.5260
3.30 0.4555 0.5798 0.5140
3.32 0.4286 0.5860 0.5034
3.34 0.4223 0.5849 0.4974
3.36 0.4377 0.5765 0.4984
3.38 0.4742 0.5626 0.5072
3.40 0.5302 0.5466 0.5230
3.42 0.6022 0.5326 0.5435
3.44 0.6845 0.5243 0.5658
3.46 0.7683 0.5243 0.5874
3.48 0.8418 0.5336 0.6065
3.50 0.8928 0.5514 0.6233
3.52 0.9112 0.5757 0.6387
3.54 0.8924 0.6040 0.6543
3.56 0.8393 0.6333 0.6706
3.58 0.7615 0.6615 0.6868
3.60 0.6735 0.6873 0.7007
3.62 0.5913 0.7110 0.7104
3.64 0.5287 0.7335 0.7155
3.66 0.4959 0.7566 0.7180
3.68 0.4986 0.7822 0.7223
3.70 0.5390 0.8119 0.7333
3.72 0.6162 0.8466 0.7551
3.74 0.7269 0.8867 0.7889
3.76 0.8650 0.9323 0.8327
3.78 1.0209 0.9826 0.8824
3.80 1.1813 1.0367 0.9332
3.82 1.3303 1.0932 0.9812
3.84 1.4522 1.1504 1.0242
3.86 1.5346 1.2063 1.0617
3.88 1.5721 1.2585 1.0941
3.90 1.5676 1.3049 1.1216
3.92 1.5317 1.3432 1.1437
3.94 1.4800 1.3715 1.1596
3.96 1.4280 1.3890 1.1682
3.98 1.3873 1.3957 1.1695
4.00 1.3630 1.3931 1.1649
4.02 1.3532 1.3842 1.1563
4.04 1.3523 1.3717 1.1466
4.06 1.3539 1.3587 1.1376
4.08 1.3550 1.3467 1.1303
4.10 1.3569 1.3361 1.1249
4.12 1.3644 1.3262 1.1214
4.14 1.3829 1.3153 1.1199
4.16 1.4143 1.3019 1.1215
4.18 1.4548 1.2849 1.1280
4.20 1.4952 1.2637 1.1409
4.22 1.5243 1.2386 1.1610
4.24 1.5334 1.2106 1.1876
4.26 1.5198 1.1813 1.2181
4.28 1.4883 1.1525 1.2488
4.30 1.4487 1.1270 1.2753
4.32 1.4117 1.1072 1.2937
4.34 1.3848 1.0953 1.3013
4.36 1.3696 1.0922 1.2977
4.38 1.3617 1.0977 1.2840
4.40 1.3537 1.1097 1.2636
4.42 1.3382 1.1249 1.2405
4.44 1.3106 1.1397 1.2185
4.46 1.2713 1.1510 1.2004
4.48 1.2252 1.1570 1.1873
4.50 1.1805 1.1580 1.1788
4.52 1.1455 1.1550 1.1731
4.54 1.1270 1.1498 1.1684
4.56 1.1275 1.1437 1.1629
4.58 1.1453 1.1373 1.1557
4.60 1.1743 1.1309 1.1466
4.62 1.2059 1.1249 1.1363
4.64 1.2307 1.1202 1.1267
4.66 1.2409 1.1179 1.1196
4.68 1.2322 1.1194 1.1173
4.70 1.2048 1.1251 1.1209
4.72 1.1637 1.1345 1.1308
4.74 1.1171 1.1461 1.1453
4.76 1.0741 1.1579 1.1618
4.78 1.0424 1.1681 1.1769
4.80 1.0260 1.1754 1.1878
4.82 1.0244 1.1794 1.1925
4.84 1.0340 1.1806 1.1908
4.86 1.0491 1.1795 1.1841
4.88 1.0650 1.1772 1.1747
4.90 1.0788 1.1746 1.1650
4.92 1.0902 1.1727 1.1574
4.94 1.1011 1.1727 1.1531
4.96 1.1138 1.1752 1.1528
4.98 1.1298 1.1804 1.1561
5.00 1.1493 1.1882 1.1623
5.02 1.1710 1.1977 1.1700
5.04 1.1935 1.2076 1.1777
5.06 1.2158 1.2165 1.1839
5.08 1.2382 1.2231 1.1874
5.10 1.2616 1.2261 1.1877
5.12 1.2870 1.2248 1.1851
5.14 1.3150 1.2188 1.1803
5.16 1.3448 1.2087 1.1742
5.18 1.3746 1.1949 1.1676
5.20 1.4018 1.1785 1.1607
5.22 1.4234 1.1604 1.1532
5.24 1.4356 1.1412 1.1448
5.26 1.4345 1.1216 1.1353
5.28 1.4166 1.1021 1.1246
5.30 1.3789 1.0831 1.1131
5.32 1.3209 1.0653 1.1009
5.34 1.2453 1.0489 1.0881
5.36 1.1585 1.0342 1.0743
5.38 1.0689 1.0210 1.0591
5.40 0.9854 1.0089 1.0418
5.42 0.9150 0.9974 1.0222
5.44 0.8612 0.9861 1.0004
5.46 0.8241 0.9750 0.9769
5.48 0.8008 0.9640 0.9526
5.50 0.7874 0.9533 0.9286
5.52 0.7801 0.9432 0.9062
5.54 0.7755 0.9336 0.8865
5.56 0.7717 0.9244 0.8701
5.58 0.7676 0.9153 0.8574
5.60 0.7627 0.9058 0.8481
5.62 0.7574 0.8955 0.8415
5.64 0.7523 0.8842 0.8366
5.66 0.7478 0.8717 0.8325
5.68 0.7440 0.8580 0.8284
5.70 0.7409 0.8432 0.8235
5.72 0.7381 0.8279 0.8178
5.74 0.7355 0.8126 0.8113
```

Each is summed from zero, a row standing for 0.01 eV on either side, and the table gives the photon energy by which the area reaches each value. Areas are used since the mesh leaves spikes in the curve itself.

| Area under ε₂ from zero (eV) | Reached at rest by (eV) | At 300 K, pattern 1 (eV) | At 300 K, pattern 2 (eV) | Shift (meV) |
| --- | --- | --- | --- | --- |
| 0.01 | 2.262 | 1.889 | 1.980 | −328 ± 46 |
| 0.03 | 2.420 | 2.110 | 2.162 | −284 ± 26 |
| 0.1 | 2.661 | 2.393 | 2.403 | −263 ± 5 |
| 0.3 | 2.842 | 2.763 | 2.706 | −108 ± 28 |
| 1 | 3.843 | 3.805 | 3.785 | −48 ± 10 |
| 3 | 5.396 | 5.505 | 5.538 | +126 ± 17 |

The area in each window, in eV, shows how the motion changes the absorption there.

| Window (eV) | At rest | At 300 K |
| --- | --- | --- |
| 1.0 to 1.5 | 0.0000 | 0.0009 ± 0.0006 |
| 1.5 to 2.0 | 0.0023 | 0.0137 ± 0.0025 |
| 2.0 to 2.5 | 0.0423 | 0.1286 ± 0.0031 |
| 2.5 to 3.0 | 0.4045 | 0.3542 ± 0.0293 |
| 3.0 to 3.5 | 0.2731 | 0.2831 ± 0.0092 |
| 3.5 to 4.0 | 0.5111 | 0.4609 ± 0.0217 |
| 4.0 to 4.5 | 0.6939 | 0.6043 ± 0.0067 |
| 4.5 to 5.0 | 0.5622 | 0.5780 ± 0.0006 |
| 5.0 to 5.5 | 0.6008 | 0.5568 ± 0.0007 |

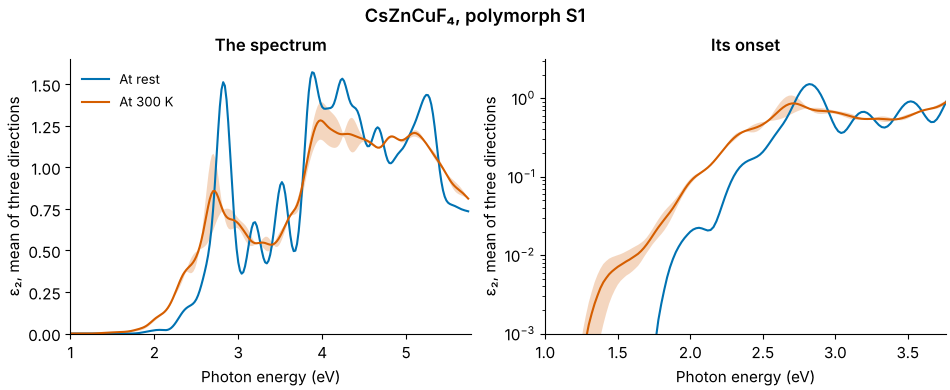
The imaginary part of the permittivity in a supercell of 112 atoms, at rest and displaced as at 300 K, on a linear and a logarithmic scale. The shading spans the two pairs of arrangements. Both curves have the same Gaussian smearing of 0.1 eV.

### Limits

The mesh's least gap at rest is 1.77 eV, against 1.77 eV at the wave vectors where the gap's shift is followed. A mesh this coarse can leave false peaks in either curve, and no finer one was tried.

The smallest areas can follow the smearing's tail and each arrangement's outermost levels, whose least gaps on the mesh are 1.43, 1.29, 1.57 and 1.38 eV. Those depend on the supercell's size, so these shifts aren't the gap's.

Electrons and holes don't interact, the gap is that of r²SCAN+rVV10, and spin–orbit coupling, thermal expansion and polar waves longer than the supercell are left out.

The bars are half the difference between two pairs of arrangements, and at least one in the last digit. They cover sampling alone, and two pairs can agree by chance.

The displacements are those of PET-MAD's harmonic phonons, and DFT's restoring work on them is 1.13 times the harmonic one.

### Wall time and hardware

VASP, r²SCAN+rVV10, self-consistent density and optical spectrum of a supercell of 112 atoms: a median of 133 min of wall time each (32 to 148 over 5 runs, to the nearest minute), on 60 virtual x86-64 CPUs of shared hosts, with one rank on each or on every other one
